# Raman spectrum: Sn2B2OF8, polymorph S4

The nominal charges in Sn2B2OF8 are Sn +2, B +3, O -2 and F -1.

The state of this polymorph that was run is S8.

## The Raman tensors

A vibration scatters light if it changes the polarisability. The modes are from r²SCAN+rVV10. Third-order perturbation theory in r²SCAN, in our DFT code, gives how a shift of each atom changes the cell's polarisability. It bounds its own error by the change between its k-meshes and by a sum rule.

It returned these slopes of the polarisability in Å², for a shift of each atom along each axis, and 0.199 Å² as the bound on any one's error. They were then made to sum to zero over the atoms, and averaged over the symmetry.

| Atom | Shift | xx | yy | zz | yz | xz | xy |
| --- | --- | --- | --- | --- | --- | --- | --- |
| B1 | x | -0.2850 | 0.6879 | -0.3696 | -0.1184 | -1.2422 | 1.0184 |
| B1 | y | -0.4207 | 0.7814 | 0.2663 | -0.1133 | -0.0199 | -0.5499 |
| B1 | z | 0.0135 | 1.0087 | -0.5216 | -0.4285 | 1.0668 | 0.2413 |
| B2 | x | 0.1097 | 0.2647 | -0.6460 | 0.2067 | 0.4784 | 0.0400 |
| B2 | y | 0.5649 | -1.2087 | -0.5709 | 0.5588 | 0.7150 | 0.8109 |
| B2 | z | -0.1343 | -0.5636 | 0.8285 | -0.1944 | -0.7856 | -0.3856 |
| B3 | x | 0.1795 | 0.7205 | -0.5508 | 0.0596 | -1.0321 | 0.8268 |
| B3 | y | -0.3902 | 0.8171 | 0.0223 | -0.1284 | -0.1290 | -0.4037 |
| B3 | z | -0.1564 | 1.1044 | -0.1083 | -0.3691 | 0.9311 | 0.0163 |
| B4 | x | 0.0921 | 0.3482 | -0.7550 | 0.0920 | 0.5465 | -0.5256 |
| B4 | y | 0.5991 | -1.3321 | -0.7212 | 0.5234 | 0.1757 | 0.4921 |
| B4 | z | -0.2342 | -0.5628 | 0.6105 | -0.3416 | -0.4968 | -0.0503 |
| O1 | x | 0.1764 | -0.2869 | 0.1830 | 0.1635 | 0.0240 | -0.0956 |
| O1 | y | 0.0075 | 1.1691 | -0.2448 | -0.7669 | 0.2112 | -0.0499 |
| O1 | z | 0.0488 | -1.1296 | 0.4565 | 0.5450 | -0.1118 | 0.0136 |
| O2 | x | 0.1546 | -0.3101 | 0.1231 | 0.0945 | 0.0610 | -0.1327 |
| O2 | y | -0.0089 | 1.1506 | -0.1006 | -0.7073 | 0.2571 | -0.0442 |
| O2 | z | 0.0218 | -1.1459 | 0.2389 | 0.3586 | -0.0530 | -0.0037 |
| F1 | x | 0.8560 | 0.9098 | 1.7529 | -0.4148 | -0.7416 | -0.1964 |
| F1 | y | -0.2161 | -0.4345 | -0.0083 | -0.4141 | 0.0532 | 0.3812 |
| F1 | z | -0.3468 | -0.7885 | -2.4425 | 0.3993 | 0.7223 | 0.0601 |
| F2 | x | -0.6144 | -0.5571 | -0.4589 | 0.0861 | 0.6846 | 0.0666 |
| F2 | y | 0.7819 | 1.2997 | 1.1751 | 0.1266 | -0.4790 | -0.1986 |
| F2 | z | 0.4195 | 0.5239 | 0.8974 | 0.3832 | -0.7541 | 0.2322 |
| F3 | x | 2.9291 | 0.8191 | 0.9724 | 0.3757 | 0.1800 | 0.1755 |
| F3 | y | 1.4594 | 0.6064 | 1.0666 | 0.6000 | 0.0512 | 0.1531 |
| F3 | z | 2.3662 | 1.2027 | 2.1273 | 0.8783 | -0.0464 | 0.0930 |
| F4 | x | -3.4838 | -0.7294 | -1.0387 | -0.3823 | -0.2993 | -0.1741 |
| F4 | y | -2.1636 | -0.8642 | -1.6154 | -0.7851 | 0.0584 | -0.0221 |
| F4 | z | -2.1348 | -0.8039 | -1.4124 | -0.6790 | -0.0834 | 0.0361 |
| F5 | x | -1.4606 | -0.8280 | -1.0731 | -0.5691 | -0.2371 | -0.7691 |
| F5 | y | -1.1990 | -0.8693 | -0.3228 | -0.5664 | -0.9386 | -0.8569 |
| F5 | z | -0.0412 | -0.3351 | -0.0431 | -0.3792 | 0.0163 | -0.0209 |
| F6 | x | 0.1687 | 0.2573 | 0.1832 | 0.1452 | -0.3285 | 0.4656 |
| F6 | y | 0.9937 | 1.6042 | 0.2333 | -0.2797 | 0.4900 | 0.4684 |
| F6 | z | -0.9328 | -0.7051 | -1.1002 | 0.7281 | -0.4568 | -0.1096 |
| F7 | x | 1.8283 | 0.5428 | 0.9798 | -0.2528 | 0.8221 | -0.4397 |
| F7 | y | 0.0187 | 0.4135 | 0.2348 | 0.0022 | 0.0086 | 0.4181 |
| F7 | z | 0.1994 | -0.1353 | 0.0264 | 0.2418 | 0.2215 | -0.3275 |
| F8 | x | -1.1128 | -1.3279 | -0.7696 | 0.4551 | -0.0714 | 0.3874 |
| F8 | y | 0.2094 | 1.3886 | 0.9318 | -0.5668 | -0.2684 | -0.4000 |
| F8 | z | -0.0215 | -0.0394 | -0.3516 | 0.1872 | -0.1875 | 0.0286 |
| F9 | x | 0.8272 | 0.8877 | 1.7698 | -0.4636 | -0.7628 | 0.0445 |
| F9 | y | -0.1587 | -0.4524 | 0.0267 | -0.4619 | 0.0173 | 0.3066 |
| F9 | z | -0.2512 | -0.7531 | -2.2900 | 0.5420 | 0.7057 | -0.1559 |
| F10 | x | -1.1318 | -0.7188 | -0.5949 | 0.1713 | 0.8182 | -0.0799 |
| F10 | y | 0.5963 | 1.0200 | 0.7169 | 0.3148 | -0.3126 | -0.3346 |
| F10 | z | 1.0141 | 0.7801 | 1.1376 | 0.1908 | -0.8043 | 0.3622 |
| F11 | x | -1.8992 | -0.1072 | 0.3311 | 0.1764 | 0.2202 | 0.3079 |
| F11 | y | 1.2518 | 0.5407 | 1.1049 | 0.6139 | -0.0839 | 0.0101 |
| F11 | z | 2.2189 | 1.1646 | 1.9921 | 0.8074 | 0.0039 | 0.2057 |
| F12 | x | -2.6867 | -0.5308 | -0.6952 | -0.1492 | -0.3079 | -0.1614 |
| F12 | y | -1.8501 | -0.8882 | -1.5754 | -0.8238 | 0.3865 | 0.1794 |
| F12 | z | -1.9022 | -0.8273 | -1.4997 | -0.7247 | 0.2368 | 0.1950 |
| F13 | x | -1.5355 | -0.8021 | -1.3006 | -0.3984 | -0.0824 | -0.4723 |
| F13 | y | -1.0982 | -0.7838 | -0.0342 | -0.3940 | -0.5154 | -0.4320 |
| F13 | z | -0.0937 | -0.3627 | -0.0833 | -0.3976 | -0.0176 | 0.0086 |
| F14 | x | 0.3061 | 0.4172 | 0.4194 | 0.2050 | -0.2496 | 0.4400 |
| F14 | y | 0.8428 | 1.5588 | 0.5381 | -0.2400 | 0.6841 | 0.4018 |
| F14 | z | -0.7507 | -0.6845 | -1.4689 | 0.6962 | -0.4926 | 0.0381 |
| F15 | x | 1.3645 | 0.4924 | 0.7169 | -0.3023 | 0.6253 | -0.2055 |
| F15 | y | 0.1792 | 0.6051 | 0.6332 | -0.0854 | 0.0096 | 0.3221 |
| F15 | z | -0.2749 | -0.4039 | -0.6980 | 0.3133 | 0.0761 | -0.1259 |
| F16 | x | -1.0578 | -1.3620 | -0.7655 | 0.5319 | -0.1710 | 0.5632 |
| F16 | y | 0.1639 | 1.1338 | 0.9320 | -0.5789 | 0.1413 | -0.5442 |
| F16 | z | 0.0572 | 0.0694 | -0.2372 | 0.2011 | -0.3241 | -0.0052 |
| Sn1 | x | 3.8090 | 1.1017 | 1.5746 | 0.8453 | 1.0781 | -0.7201 |
| Sn1 | y | -2.1815 | -6.0208 | -4.2004 | -0.2089 | 0.4919 | 0.3942 |
| Sn1 | z | -1.7641 | -1.0232 | -7.8342 | -4.9845 | 1.7293 | 0.7864 |
| Sn2 | x | -2.9462 | -0.9661 | -1.7268 | -0.7228 | -0.1591 | 0.4424 |
| Sn2 | y | 2.3173 | 2.1996 | 2.6121 | 2.3177 | -0.4918 | -0.4523 |
| Sn2 | z | 2.5425 | 2.5838 | 9.1202 | 3.1128 | -1.6890 | -0.8151 |
| Sn3 | x | 2.4745 | 0.9202 | 1.7993 | 0.7876 | 0.6017 | -1.0008 |
| Sn3 | y | -2.2959 | -5.9485 | -3.9140 | -0.2014 | 0.3272 | -0.0896 |
| Sn3 | z | -2.0936 | -0.9251 | -7.2874 | -4.5936 | 1.6391 | 0.6967 |
| Sn4 | x | 2.9380 | 0.1570 | -0.0608 | -0.6221 | -0.4550 | 0.1949 |
| Sn4 | y | 1.9971 | 2.5138 | 2.8140 | 2.2650 | -0.8398 | 0.0398 |
| Sn4 | z | 2.2304 | 2.7513 | 9.9430 | 3.5072 | -1.0461 | -1.0142 |

Summing over the atoms with a mode's eigenvector, over the roots of the masses, gives its Raman tensor, in Å²/√amu. A degenerate mode has one for each partner.

| cm⁻¹ | Symmetry | xx | yy | zz | yz | xz | xy |
| --- | --- | --- | --- | --- | --- | --- | --- |
| 32.2 | A | -0.029 | -0.001 | -0.034 | 0.005 | 0.027 | 0.016 |
| 44.3 | A | 0.011 | -0.007 | -0.036 | -0.008 | -0.013 | -0.009 |
| 58.1 | A | 0.187 | 0.012 | -0.005 | 0.002 | 0.061 | -0.032 |
| 61.2 | A | -0.245 | 0.011 | 0.035 | 0.007 | -0.085 | 0.036 |
| 65.8 | A | 0.134 | 0.029 | -0.376 | -0.152 | 0.064 | 0.050 |
| 70.7 | A | 0.043 | -0.098 | 0.387 | 0.192 | -0.082 | -0.037 |
| 74.9 | A | 0.120 | -0.072 | 0.151 | 0.108 | 0.036 | -0.062 |
| 81.5 | A | 0.106 | -0.007 | -0.100 | -0.016 | 0.026 | 0.084 |
| 82.3 | A | -0.032 | -0.003 | 0.037 | 0.015 | -0.056 | 0.032 |
| 84.8 | A | 0.050 | 0.017 | -0.017 | -0.029 | 0.027 | -0.007 |
| 90.1 | A | -0.165 | -0.020 | 0.169 | 0.148 | 0.043 | -0.061 |
| 98.4 | A | -0.206 | -0.029 | -0.223 | 0.132 | 0.015 | 0.014 |
| 101.7 | A | -0.102 | 0.044 | 0.279 | 0.033 | -0.103 | 0.027 |
| 109.0 | A | 0.110 | 0.045 | -0.137 | -0.108 | 0.030 | 0.024 |
| 109.4 | A | 0.181 | -0.019 | -0.279 | -0.169 | 0.081 | -0.050 |
| 114.2 | A | -0.151 | 0.162 | 0.007 | -0.057 | -0.084 | 0.019 |
| 119.5 | A | -0.044 | -0.032 | 0.029 | 0.039 | 0.014 | 0.024 |
| 124.0 | A | 0.108 | 0.208 | -0.007 | -0.208 | 0.042 | -0.007 |
| 127.9 | A | 0.084 | -0.018 | -0.173 | 0.072 | -0.045 | -0.023 |
| 135.7 | A | 0.019 | -0.047 | -0.119 | -0.026 | -0.025 | 0.019 |
| 138.3 | A | 0.069 | -0.048 | 0.025 | 0.186 | -0.104 | -0.066 |
| 142.7 | A | -0.097 | 0.264 | 0.470 | 0.106 | -0.076 | -0.067 |
| 148.8 | A | 0.114 | 0.159 | -0.073 | -0.315 | 0.130 | 0.007 |
| 169.9 | A | 0.131 | 0.367 | 0.898 | 0.333 | -0.118 | -0.133 |
| 172.2 | A | 0.158 | -0.243 | 0.192 | 0.218 | -0.072 | -0.032 |
| 177.6 | A | 0.066 | -0.093 | 0.045 | 0.094 | -0.083 | -0.019 |
| 187.3 | A | -0.091 | -0.206 | -0.212 | -0.032 | -0.015 | 0.019 |
| 188.7 | A | 0.069 | 0.613 | 0.270 | -0.017 | -0.009 | -0.004 |
| 203.2 | A | 0.202 | 0.295 | 0.190 | 0.037 | -0.035 | -0.023 |
| 211.6 | A | -0.482 | -0.229 | -0.470 | -0.210 | 0.092 | 0.074 |
| 221.5 | A | 0.527 | 0.260 | 0.409 | 0.210 | -0.029 | -0.039 |
| 241.7 | A | 0.252 | 0.039 | 0.081 | 0.067 | 0.004 | 0.011 |
| 249.4 | A | -0.516 | -0.421 | -0.542 | -0.118 | 0.043 | 0.052 |
| 293.1 | A | 0.232 | 0.025 | 0.019 | -0.025 | 0.049 | 0.024 |
| 295.8 | A | -0.294 | -0.003 | -0.109 | 0.027 | -0.064 | -0.124 |
| 300.1 | A | 0.052 | -0.004 | -0.104 | -0.001 | 0.012 | 0.001 |
| 306.1 | A | -0.028 | 0.135 | 0.189 | 0.150 | 0.001 | -0.070 |
| 312.7 | A | 0.431 | 0.404 | 0.054 | 0.130 | 0.026 | 0.105 |
| 314.8 | A | 0.218 | 0.247 | 0.312 | 0.209 | 0.000 | 0.034 |
| 318.3 | A | -0.033 | -0.208 | -0.175 | -0.165 | 0.039 | -0.025 |
| 329.0 | A | 0.388 | 0.097 | 0.437 | 0.153 | -0.021 | -0.051 |
| 346.4 | A | 0.036 | -0.162 | -0.331 | -0.194 | 0.072 | -0.029 |
| 353.5 | A | -1.208 | -0.508 | -0.944 | -0.435 | 0.072 | 0.025 |
| 369.4 | A | 0.841 | 0.336 | 0.651 | 0.312 | 0.058 | 0.119 |
| 380.4 | A | 0.084 | -0.005 | -0.030 | 0.060 | -0.003 | -0.081 |
| 384.1 | A | 0.373 | 0.178 | 0.231 | 0.059 | -0.013 | -0.085 |
| 411.7 | A | 0.091 | 0.061 | 0.108 | 0.049 | -0.045 | -0.066 |
| 448.2 | A | 0.058 | 0.104 | 0.058 | -0.025 | -0.024 | -0.037 |
| 453.9 | A | -0.055 | -0.247 | -0.099 | 0.149 | 0.020 | 0.105 |
| 480.2 | A | -0.028 | 0.040 | 0.008 | 0.072 | 0.090 | 0.137 |
| 483.3 | A | -0.099 | -0.023 | -0.078 | 0.056 | 0.088 | 0.104 |
| 487.7 | A | 0.152 | 0.176 | 0.527 | 0.034 | -0.221 | 0.126 |
| 490.8 | A | 0.041 | 0.029 | 0.145 | 0.020 | -0.152 | 0.041 |
| 542.7 | A | 0.069 | 0.151 | -0.030 | 0.056 | -0.013 | 0.004 |
| 543.8 | A | -0.083 | -0.100 | -0.070 | -0.016 | 0.005 | -0.021 |
| 575.7 | A | 0.146 | 0.279 | 0.187 | -0.053 | -0.069 | 0.005 |
| 580.5 | A | 0.007 | -0.002 | 0.023 | -0.024 | -0.015 | -0.003 |
| 624.3 | A | -0.515 | -0.689 | -0.368 | 0.194 | -0.087 | -0.066 |
| 626.7 | A | -0.249 | -0.334 | -0.177 | 0.112 | -0.018 | 0.015 |
| 734.0 | A | 0.114 | 0.097 | 0.198 | -0.013 | -0.018 | -0.007 |
| 737.6 | A | -0.569 | -0.493 | -0.819 | 0.065 | 0.080 | 0.004 |
| 800.4 | A | -0.076 | 0.202 | 0.142 | -0.072 | 0.010 | 0.031 |
| 819.0 | A | -0.036 | -0.017 | 0.015 | -0.064 | 0.100 | -0.076 |
| 920.0 | A | 0.143 | -0.062 | 0.033 | -0.050 | 0.568 | -0.267 |
| 930.1 | A | 0.053 | 0.228 | -0.195 | 0.016 | -0.291 | 0.257 |
| 985.0 | A | -0.195 | -0.258 | 0.536 | -0.165 | -0.465 | 0.032 |
| 990.5 | A | -0.051 | 0.044 | 0.102 | -0.078 | -0.009 | -0.264 |
| 1033.2 | A | -0.148 | 0.204 | 0.413 | -0.144 | -0.458 | -0.404 |
| 1037.0 | A | -0.220 | 0.157 | -0.155 | -0.075 | -0.104 | -0.154 |
| 1043.6 | A | 0.257 | -0.157 | -0.062 | 0.103 | -0.021 | 0.073 |
| 1046.3 | A | -0.035 | 0.168 | -0.100 | -0.028 | -0.159 | 0.081 |
| 1054.5 | A | 0.369 | -0.572 | 0.204 | 0.294 | -0.164 | 0.087 |
| 1081.6 | A | -0.080 | 0.039 | -0.085 | 0.006 | 0.106 | -0.022 |
| 1106.7 | A | 0.209 | 0.343 | 0.274 | -0.252 | 0.153 | -0.002 |
| 1140.4 | A | 0.070 | 0.039 | -0.103 | -0.067 | 0.053 | 0.134 |

## The lines of a powder

A powder sees only a tensor's mean a and its anisotropy γ, summed in squares over any partners. The activity, here for each primitive cell, is 45a² + 7γ², and the depolarisation ratio is 3γ²/(45a² + 4γ²), which is 0.75 unless the mode keeps the whole symmetry. For the strongest line, at 170 cm⁻¹ (A), a² = 0.2168 and γ² = 0.8897 Å⁴/amu, so 45a² + 7γ² = 15.98. A line's area is the activity times (ν₀ − ν)⁴ (n + 1)/ν, where ν₀ is the laser's 18,797 cm⁻¹ and n is the mode's occupation, here 0.794 at 300 K. These modes include polar ones. Light that is sent straight back makes a wave along its own path, whose field mixes those modes and moves some of their scattering to other frequencies. So the waves were found for 300 directions, and each one's scattering was shared among the modes that it is made of, with a weight of 1/(1 + (Δ/15 cm⁻¹)⁴) for its distance Δ from each. That usually lowers a polar line's activity, and mixing can raise it. The depolarisation ratios are those of the plain tensors. For this line the activity that is seen becomes 14.62. As the share of the light that is sent straight back, this line's is 33.0 × 10⁻⁹ per cm and steradian.

| cm⁻¹ | Symmetry | a² | γ² | Activity (Å⁴/amu) | Activity seen | Depolarisation | Area (strongest = 100) | Kinetic energy and motion |
| --- | --- | --- | --- | --- | --- | --- | --- | --- |
| 32.2 | A | 0.0005 | 0.0040 | 0.0485 | 0.0469 | 0.33 | 6.8 | Sn 79%, F 17% |
| 44.3 | A | 0.0001 | 0.0026 | 0.0235 | 0.0224 | 0.50 | 1.8 | Sn 69%, F 29% |
| 58.1 | A | 0.0042 | 0.0481 | 0.525 | 0.566 | 0.38 | 26.5 | Sn 64%, F 29% |
| 61.2 | A | 0.0044 | 0.0980 | 0.884 | 1.04 | 0.50 | 44.4 | Sn 72%, F 23% |
| 65.8 | A | 0.0050 | 0.307 | 2.37 | 2.40 | 0.63 | 89.5 | Sn 47%, F 43% |
| 70.7 | A | 0.0123 | 0.322 | 2.80 | 2.02 | 0.52 | 65.8 | Sn 57%, F 36% |
| 74.9 | A | 0.0044 | 0.0937 | 0.854 | 1.02 | 0.49 | 30.0 | F 59%, Sn 32% |
| 81.5 | A | 0 | 0.0557 | 0.390 | 0.531 | 0.75 | 13.3 | F 83%; turns B₂OF₆ groups |
| 82.3 | A | 0 | 0.0166 | 0.116 | 0.382 | 0.75 | 9.4 | Sn 47%, F 46% |
| 84.8 | A | 0.0003 | 0.0082 | 0.0703 | 0.332 | 0.54 | 7.7 | F 62%, Sn 30% |
| 90.1 | A | 0 | 0.167 | 1.17 | 0.862 | 0.75 | 18.0 | Sn 66%, F 28% |
| 98.4 | A | 0.0233 | 0.0880 | 1.67 | 1.44 | 0.19 | 25.6 | F 62%, Sn 33% |
| 101.7 | A | 0.0054 | 0.148 | 1.28 | 1.33 | 0.53 | 22.3 | F 55%, Sn 37% |
| 109.0 | A | 0 | 0.0889 | 0.624 | 0.608 | 0.75 | 9.0 | F 70%, O 16%; bends B₂OF₆ groups |
| 109.4 | A | 0.0015 | 0.272 | 1.97 | 1.46 | 0.71 | 21.5 | F 49%, Sn 37% |
| 114.2 | A | 0 | 0.105 | 0.739 | 0.940 | 0.75 | 12.8 | F 74%, Sn 20% |
| 119.5 | A | 0.0003 | 0.0113 | 0.0907 | 0.155 | 0.60 | 1.9 | F 87% |
| 124.0 | A | 0.0107 | 0.170 | 1.67 | 0.996 | 0.44 | 11.7 | F 77%, Sn 20% |
| 127.9 | A | 0.0013 | 0.0733 | 0.570 | 0.711 | 0.63 | 7.9 | F 78% |
| 135.7 | A | 0.0024 | 0.0192 | 0.243 | 0.291 | 0.31 | 2.9 | F 82% |
| 138.3 | A | 0.0002 | 0.160 | 1.13 | 1.30 | 0.74 | 12.6 | F 85%; turns B₂OF₆ groups |
| 142.7 | A | 0.0451 | 0.311 | 4.21 | 3.24 | 0.29 | 29.9 | F 61%, Sn 34% |
| 148.8 | A | 0.0045 | 0.394 | 2.96 | 2.83 | 0.67 | 24.3 | F 77% |
| 169.9 | A | 0.217 | 0.890 | 16.0 | 14.6 | 0.20 | 100.0 | Sn 65%, F 33% |
| 172.2 | A | 0.0013 | 0.337 | 2.42 | 2.67 | 0.72 | 17.8 | F 79%, Sn 15% |
| 177.6 | A | 0 | 0.0701 | 0.492 | 1.41 | 0.75 | 8.9 | F 75%, Sn 16% |
| 187.3 | A | 0.0288 | 0.0188 | 1.43 | 2.29 | 0.04 | 13.3 | F 86% |
| 188.7 | A | 0.101 | 0.228 | 6.13 | 4.63 | 0.13 | 26.5 | F 72%, Sn 18%; bends B₂OF₆ groups |
| 203.2 | A | 0.0524 | 0.0192 | 2.49 | 3.53 | 0.02 | 17.9 | F 92% |
| 211.6 | A | 0.155 | 0.235 | 8.61 | 4.87 | 0.09 | 23.2 | F 78%, Sn 18% |
| 221.5 | A | 0.159 | 0.193 | 8.51 | 4.68 | 0.07 | 20.7 | F 74%, Sn 22% |
| 241.7 | A | 0.0154 | 0.0518 | 1.06 | 2.60 | 0.17 | 10.0 | F 94% |
| 249.4 | A | 0.243 | 0.0678 | 11.4 | 7.99 | 0.02 | 29.2 | F 90% |
| 293.1 | A | 0.0085 | 0.0551 | 0.767 | 1.02 | 0.27 | 2.9 | F 96%; bends B₂OF₆ groups |
| 295.8 | A | 0.0184 | 0.126 | 1.71 | 1.78 | 0.28 | 5.0 | F 97%; bends B₂OF₆ groups |
| 300.1 | A | 0.0003 | 0.0192 | 0.150 | 0.165 | 0.62 | 0.5 | F 96%; bends B₂OF₆ groups |
| 306.1 | A | 0.0097 | 0.121 | 1.28 | 1.04 | 0.39 | 2.8 | F 96%; bends B₂OF₆ groups |
| 312.7 | A | 0.0878 | 0.219 | 5.48 | 4.40 | 0.14 | 11.4 | F 96%; bends B₂OF₆ groups |
| 314.8 | A | 0.0671 | 0.141 | 4.01 | 3.60 | 0.12 | 9.2 | F 96%; bends B₂OF₆ groups |
| 318.3 | A | 0.0192 | 0.114 | 1.66 | 1.67 | 0.26 | 4.2 | F 97%; bends B₂OF₆ groups |
| 329.0 | A | 0.0945 | 0.181 | 5.52 | 5.59 | 0.11 | 13.4 | F 95% |
| 346.4 | A | 0.0233 | 0.232 | 2.67 | 7.56 | 0.35 | 16.8 | F 94%; stretches Sn–F |
| 353.5 | A | 0.786 | 0.960 | 42.1 | 37.3 | 0.07 | 80.4 | F 95%; stretches Sn–F |
| 369.4 | A | 0.371 | 0.541 | 20.5 | 11.5 | 0.09 | 23.3 | F 92%; stretches Sn–F |
| 380.4 | A | 0.0003 | 0.0411 | 0.300 | 0.840 | 0.70 | 1.6 | F 76%, O 23%; bends B₂OF₆ groups |
| 384.1 | A | 0.0679 | 0.0636 | 3.50 | 3.64 | 0.06 | 7.0 | F 75%, O 24%; bends B₂OF₆ groups |
| 411.7 | A | 0.0075 | 0.0278 | 0.534 | 0.561 | 0.19 | 1.0 | F 84%; stretches Sn–F |
| 448.2 | A | 0.0054 | 0.0098 | 0.311 | 0.267 | 0.10 | 0.4 | F 82%; bends B₂OF₆ groups |
| 453.9 | A | 0.0178 | 0.131 | 1.72 | 1.76 | 0.30 | 2.7 | F 83%; bends B₂OF₆ groups |
| 480.2 | A | 0 | 0.0993 | 0.697 | 0.639 | 0.75 | 0.9 | F 88%; bends B₂OF₆ groups |
| 483.3 | A | 0.0045 | 0.0695 | 0.687 | 0.698 | 0.43 | 1.0 | F 90%; bends B₂OF₆ groups |
| 487.7 | A | 0.0812 | 0.329 | 5.96 | 5.87 | 0.20 | 8.0 | F 92%; bends B₂OF₆ groups |
| 490.8 | A | 0.0051 | 0.0879 | 0.845 | 0.971 | 0.45 | 1.3 | F 92%; bends B₂OF₆ groups |
| 542.7 | A | 0.0040 | 0.0346 | 0.423 | 0.408 | 0.33 | 0.5 | F 62%, O 34%; bends B₂OF₆ groups |
| 543.8 | A | 0.0070 | 0.0029 | 0.337 | 0.356 | 0.03 | 0.4 | F 62%, O 34%; bends B₂OF₆ groups |
| 575.7 | A | 0.0416 | 0.0366 | 2.13 | 1.99 | 0.05 | 2.2 | F 66%, B 18%, O 16%; bends B₂OF₆ groups |
| 580.5 | A | 0.0001 | 0.0030 | 0.0247 | 0.199 | 0.57 | 0.2 | F 68%, O 17%, B 15%; bends B₂OF₆ groups |
| 624.3 | A | 0.275 | 0.226 | 13.9 | 13.9 | 0.05 | 13.7 | F 67%, O 27%; bends B₂OF₆ groups |
| 626.7 | A | 0.0642 | 0.0577 | 3.29 | 3.36 | 0.06 | 3.3 | F 66%, O 27%; bends B₂OF₆ groups |
| 734.0 | A | 0.0186 | 0.0105 | 0.911 | 0.771 | 0.04 | 0.6 | F 60%, O 37%; stretches B–O symmetrically |
| 737.6 | A | 0.393 | 0.119 | 18.5 | 18.7 | 0.02 | 14.9 | F 61%, O 36%; stretches B–O symmetrically |
| 800.4 | A | 0.0079 | 0.0829 | 0.938 | 0.691 | 0.36 | 0.5 | F 58%, B 29%; stretches B–F symmetrically |
| 819.0 | A | 0.0002 | 0.0621 | 0.441 | 0.409 | 0.73 | 0.3 | F 57%, B 24%, O 19%; stretches B–F symmetrically |
| 920.0 | A | 0.0014 | 1.22 | 8.62 | 5.39 | 0.74 | 3.3 | B 80%, F 18%; stretches B–F out of phase |
| 930.1 | A | 0.0008 | 0.589 | 4.16 | 5.42 | 0.74 | 3.2 | B 79%, F 18%; stretches B–F out of phase |
| 985.0 | A | 0.0008 | 1.32 | 9.26 | 6.76 | 0.75 | 3.7 | B 80%, F 19%; stretches B–F out of phase |
| 990.5 | A | 0.0010 | 0.246 | 1.77 | 2.17 | 0.72 | 1.2 | B 79%, F 18%; stretches B–F out of phase |
| 1033.2 | A | 0.0245 | 1.42 | 11.0 | 8.46 | 0.63 | 4.4 | B 79%, F 17%; stretches B–F out of phase |
| 1037.0 | A | 0.0053 | 0.242 | 1.93 | 2.72 | 0.60 | 1.4 | B 72%; stretches B–F out of phase |
| 1043.6 | A | 0.0002 | 0.190 | 1.34 | 2.43 | 0.74 | 1.3 | B 74%; stretches B–F out of phase |
| 1046.3 | A | 0.0001 | 0.156 | 1.10 | 2.73 | 0.74 | 1.4 | B 74%; stretches B–F |
| 1054.5 | A | 0 | 1.12 | 7.85 | 4.32 | 0.75 | 2.2 | B 69%, O 21%; stretches B–F |
| 1081.6 | A | 0.0018 | 0.0499 | 0.429 | 0.712 | 0.54 | 0.4 | B 58%, O 38%; stretches B–O out of phase |
| 1106.7 | A | 0.0758 | 0.274 | 5.33 | 1.62 | 0.18 | 0.8 | B 80%; stretches B–F out of phase |
| 1140.4 | A | 0 | 0.101 | 0.710 | 1.22 | 0.75 | 0.6 | B 78%; stretches B–F out of phase |

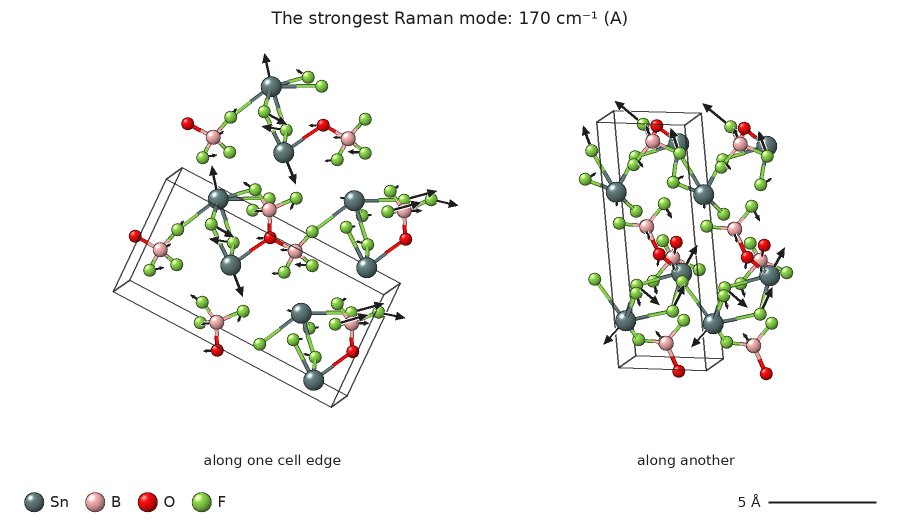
The strongest Raman mode of polymorph S4 of Sn2B2OF8, at 170 cm⁻¹ (A). Its kinetic energy and motion: Sn 65%, F 33%. The arrows give the atoms' displacements, much enlarged and seen along two edges of the cell. Those under 15% of the largest are left out.

With each line a Lorentzian of 6 cm⁻¹, an assumed width, the spectrum's peaks are as follows, in % of the tallest.

| cm⁻¹ | Height |
| --- | --- |
| 32 | 7.3 |
| 66 | 100.0 |
| 70 | 85.2 |
| 82 | 34.1 |
| 90 | 25.7 |
| 99 | 35.8 |
| 109 | 33.0 |
| 124 | 17.0 |
| 143 | 33.0 |
| 148 | 27.5 |
| 170 | 89.6 |
| 188 | 33.9 |
| 203 | 18.9 |
| 212 | 22.5 |
| 222 | 19.2 |
| 242 | 12.1 |
| 249 | 24.6 |
| 296 | 6.6 |
| 314 | 16.9 |
| 329 | 12.9 |
| 354 | 65.3 |
| 369 | 20.9 |
| 384 | 7.5 |
| 412 | 1.3 |
| 454 | 2.4 |
| 488 | 7.2 |
| 543 | 0.8 |
| 576 | 1.9 |
| 624 | 12.3 |
| 738 | 11.8 |
| 800 | 0.4 |
| 819 | 0.3 |
| 920 | 2.8 |
| 930 | 2.7 |
| 985 | 3.2 |
| 1034 | 4.1 |
| 1045 | 2.2 |
| 1054 | 2.0 |
| 1082 | 0.3 |
| 1107 | 0.6 |
| 1140 | 0.5 |

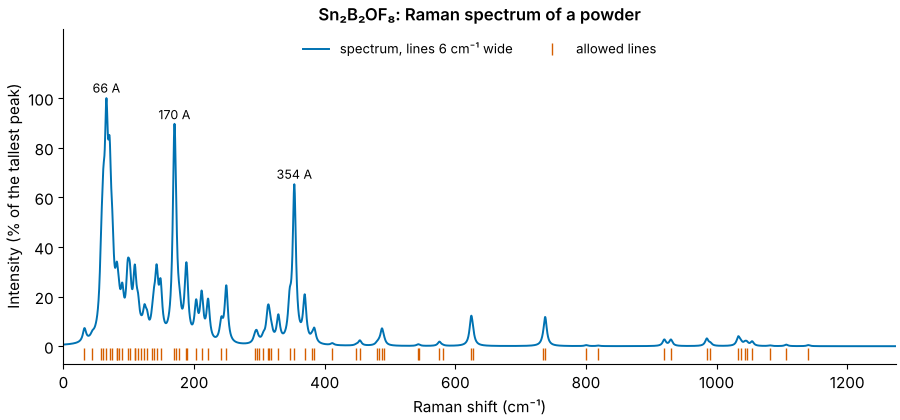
The Stokes Raman spectrum of a powder of polymorph S4 of Sn2B2OF8, for a laser at 532 nm and 300 K, with resonance left out, with an assumed width of 6 cm⁻¹. The ticks mark every real line that symmetry allows.

## Error bars

The program's bound of 0.199 Å² is 2% of the largest slope, 9.94 Å². An area goes as a slope's square, so the strongest lines' areas are within about 5%, and weak lines' less well.

The error bars are numerical, and rounded up. They leave out the functional's own error, which is usually the larger, and all effects of temperature.

```
Our DFT code, r²SCAN, the Raman tensors by third-order perturbation theory: 26 atoms (P1 at rest), 4×3×2 k-points, 500 eV, 3.7 min on one NVIDIA GB200 GPU
```

## Limits

The polarisability is the static one. Widths are assumed, and overtones and longitudinal lines are left out.
